# Permittivity and Born charges: Sr5Ge2Cl2, polymorph S1

The nominal charges in Sr5Ge2Cl2 are Sr +2, Ge -4 and Cl -1.

The state of this polymorph that was run is S3.

## The electrons' response

A steady field polarises the electrons while the nuclei stay where they are. Density-functional perturbation theory gives that response, local fields included, here in r²SCAN in our DFT code, starting from a mesh of 4×3×2 k-points. The cell is the one that was relaxed for the vibrations, in r²SCAN+rVV10, and the axes are its Cartesian ones. The gap in this run is 0.43 eV.

It returned the following, as our script lays it out, with the sites numbered from 0 in the order Cl1, Cl2, Cl3, Cl4, Cl5, Cl6, Cl7, Cl8, Ge1, Ge2, Ge3, Ge4, Ge5, Ge6, Ge7, Ge8, Sr1, Sr2, Sr3, Sr4, Sr5, Sr6, Sr7, Sr8, Sr9, Sr10, Sr11, Sr12, Sr13, Sr14, Sr15, Sr16, Sr17, Sr18, Sr19, Sr20.

```
  ε∞ (high-frequency dielectric tensor):
       12.217065     0.000000     0.003480
        0.000000     9.955283     0.000000
        0.003480     0.000000     8.275011
  Born effective charges Z* (e; rows j = field, columns β = displacement):
    site 0:
         -1.608040    -0.126860     0.021376
         -0.027012    -1.968239    -0.044328
         -0.151728     0.127736    -2.268012
    site 1:
         -1.608272    -0.126634    -0.020211
         -0.027091    -1.968239     0.044280
          0.152893    -0.127959    -2.267780
    site 2:
         -1.608040    -0.126860     0.021376
         -0.027012    -1.968239    -0.044328
         -0.151728     0.127736    -2.268012
    site 3:
         -1.608272    -0.126634    -0.020211
         -0.027091    -1.968239     0.044280
          0.152893    -0.127959    -2.267780
    site 4:
         -1.608272     0.126634    -0.020211
          0.027091    -1.968239    -0.044280
          0.152893     0.127959    -2.267780
    site 5:
         -1.608040     0.126860     0.021376
          0.027012    -1.968239     0.044328
         -0.151728    -0.127736    -2.268012
    site 6:
         -1.608272     0.126634    -0.020211
          0.027091    -1.968239    -0.044280
          0.152893     0.127959    -2.267780
    site 7:
         -1.608040     0.126860     0.021376
          0.027012    -1.968239     0.044328
         -0.151728    -0.127736    -2.268012
    site 8:
         -3.389755    -0.013846    -0.136721
         -0.018204    -3.666439    -0.185910
          0.240717     0.168639    -2.534666
    site 9:
         -3.389569    -0.013548     0.135212
         -0.018532    -3.666439     0.185877
         -0.242227    -0.168663    -2.534853
    site 10:
         -3.389569     0.013548     0.135212
          0.018532    -3.666439    -0.185877
         -0.242227     0.168663    -2.534853
    site 11:
         -3.389755     0.013846    -0.136721
          0.018204    -3.666439     0.185910
          0.240717    -0.168639    -2.534666
    site 12:
         -3.389569     0.013548     0.135212
          0.018532    -3.666439    -0.185877
         -0.242227     0.168663    -2.534853
    site 13:
         -3.389755     0.013846    -0.136721
          0.018204    -3.666439     0.185910
          0.240717    -0.168639    -2.534666
    site 14:
         -3.389755    -0.013846    -0.136721
         -0.018204    -3.666439    -0.185910
          0.240717     0.168639    -2.534666
    site 15:
         -3.389569    -0.013548     0.135212
         -0.018532    -3.666439     0.185877
         -0.242227    -0.168663    -2.534853
    site 16:
          2.343234    -0.311415     0.134555
         -0.089942     2.063430    -0.182319
          0.073008    -0.148242     1.839304
    site 17:
          2.343599    -0.311676    -0.133664
         -0.090264     2.063430     0.182160
         -0.072118     0.147692     1.838939
    site 18:
          2.343234    -0.311415     0.134555
         -0.089942     2.063430    -0.182319
          0.073008    -0.148242     1.839304
    site 19:
          2.343599    -0.311676    -0.133664
         -0.090264     2.063430     0.182160
         -0.072118     0.147692     1.838939
    site 20:
          2.195506    -0.417417     0.000558
         -0.253471     2.771680    -0.000224
          0.000558    -0.000369     1.562981
    site 21:
          2.112473     0.158043     0.000903
          0.014154     2.424465     0.000012
          0.000903     0.000140     1.089504
    site 22:
          2.195506    -0.417417     0.000558
         -0.253471     2.771680    -0.000224
          0.000558    -0.000369     1.562981
    site 23:
          2.112473     0.158043     0.000903
          0.014154     2.424465     0.000012
          0.000903     0.000140     1.089504
    site 24:
          1.000824    -0.000070    -0.002008
          0.000095     1.946352    -0.107464
         -0.002008     0.078827     3.274583
    site 25:
          1.000824     0.000070    -0.002008
         -0.000095     1.946352     0.107464
         -0.002008    -0.078827     3.274583
    site 26:
          2.343599     0.311676    -0.133664
          0.090264     2.063430    -0.182160
         -0.072118    -0.147692     1.838939
    site 27:
          2.343234     0.311415     0.134555
          0.089942     2.063430     0.182319
          0.073008     0.148242     1.839304
    site 28:
          2.343599     0.311676    -0.133664
          0.090264     2.063430    -0.182160
         -0.072118    -0.147692     1.838939
    site 29:
          2.343234     0.311415     0.134555
          0.089942     2.063430     0.182319
          0.073008     0.148242     1.839304
    site 30:
          2.112473    -0.158043     0.000903
         -0.014154     2.424465    -0.000012
          0.000903    -0.000140     1.089504
    site 31:
          2.195506     0.417417     0.000558
          0.253471     2.771680     0.000224
          0.000558     0.000369     1.562981
    site 32:
          2.112473    -0.158043     0.000903
         -0.014154     2.424465    -0.000012
          0.000903    -0.000140     1.089504
    site 33:
          2.195506     0.417417     0.000558
          0.253471     2.771680     0.000224
          0.000558     0.000369     1.562981
    site 34:
          1.000824    -0.000070    -0.002008
          0.000095     1.946352    -0.107464
         -0.002008     0.078827     3.274583
    site 35:
          1.000824     0.000070    -0.002008
         -0.000095     1.946352     0.107464
         -0.002008    -0.078827     3.274583
  Z* charge neutrality: 0.00668883 e pre-enforcement
  ε∞ is read to err by 0.038302, Z* by 0.003486 e
```

This build chooses its own k-points for the field. Its relative estimates, times the values, put the error of ε∞ at 0.0383 and that of the charges at 0.00349 e.

The principal values of the electronic permittivity ε∞ are 8.275, 9.955 and 12.217, with a mean of 10.149. Their square roots, 2.877, 3.155 and 3.495, are the refractive indices well below the gap and above the vibrations.

## Born charges

A Born charge Z*(αβ) is the dipole along α that appears for each Å that the atom moves along β, which is also the force along β in a field along α. The charges have to sum to zero over the cell. Our DFT code's raw ones missed that by 0.0067 e, which it took off itself. The printed tensors come to the following in e, for one atom of each site:

| Site | Atoms | Mean | Principal values of the symmetric part |
| --- | --- | --- | --- |
| Cl1 | 8 | -1.948 | -2.28 -1.98 -1.58 |
| Ge1 | 8 | -3.197 | -3.67 -3.39 -2.53 |
| Sr1 | 8 | 2.082 | 1.75 2.00 2.49 |
| Sr5 | 4 | 2.177 | 1.56 2.04 2.93 |
| Sr6 | 4 | 1.875 | 1.09 2.09 2.45 |
| Sr9 | 4 | 2.074 | 1.00 1.95 3.27 |

The mean Born charges are -1.95 on Cl (nominally -1), -3.20 on Ge (nominally -4) and +2.06 on Sr (nominally +2). A Born charge differs from the ion's own charge because electrons shift along the bonds as their lengths change. The nominal charges are only those assumed for the formula, and needn't be the ions' own.

## The lattice's part

In a slow field the ions move too, along the modes that were calculated for the vibrations at Γ. A mode with the mass-weighted eigenvector e has the dipole p(α) = Σ Z*(αβ) e(β)/√m, summed over the atoms, and adds 4π(e²/4πε₀) p(α) p(β)/(V ω²) to the permittivity, where e²/4πε₀ = 14.400 eV Å.

For the mode that adds most, at 65 cm⁻¹ (B2u), |p|² is 0.64469 e²/amu, ω² is 0.01571 eV/Å²/amu and V is 1114.16 Å³. So it adds 4π × 14.400 × 0.64469/(1114.16 × 0.01571) = 6.667 to the trace, or 2.222 to the mean. All the real modes that carry a dipole follow.

| cm⁻¹ | Symmetry | Dipole p (e/√amu) | Δε xx | yy | zz | yz | xz | xy | Mean |
| --- | --- | --- | --- | --- | --- | --- | --- | --- | --- |
| 33.2 | B3u | 0.0000 0.0599 0.0000 | 0.000 | 0.144 | 0.000 | 0.000 | 0.000 | 0.000 | 0.048 |
| 44.3 | B2u | -0.2189 0.0000 -0.0002 | 1.076 | 0.000 | 0.000 | 0.000 | 0.001 | 0.000 | 0.359 |
| 59.5 | B3u | 0.0000 0.2579 0.0000 | 0.000 | 0.829 | 0.000 | 0.000 | 0.000 | 0.000 | 0.276 |
| 60.8 | B1u | -0.0001 0.0000 0.0651 | 0.000 | 0.000 | 0.051 | 0.000 | 0.000 | 0.000 | 0.017 |
| 65.4 | B2u | 0.8029 0.0000 0.0007 | 6.667 | 0.000 | 0.000 | 0.000 | 0.006 | 0.000 | 2.222 |
| 80.5 | B3u | 0.0000 0.0485 0.0000 | 0.000 | 0.016 | 0.000 | 0.000 | 0.000 | 0.000 | 0.005 |
| 80.8 | B2u | 0.2026 0.0000 0.0002 | 0.277 | 0.000 | 0.000 | 0.000 | 0.000 | 0.000 | 0.092 |
| 83.6 | B1u | -0.0001 0.0000 0.0993 | 0.000 | 0.000 | 0.062 | 0.000 | 0.000 | 0.000 | 0.021 |
| 83.6 | B3u | 0.0000 -0.2285 0.0000 | 0.000 | 0.330 | 0.000 | 0.000 | 0.000 | 0.000 | 0.110 |
| 84.2 | B2u | -0.0214 0.0000 0.0000 | 0.003 | 0.000 | 0.000 | 0.000 | 0.000 | 0.000 | 0.001 |
| 85.9 | B3u | 0.0000 -0.1602 0.0000 | 0.000 | 0.154 | 0.000 | 0.000 | 0.000 | 0.000 | 0.051 |
| 92.4 | B3u | 0.0000 0.0064 0.0000 | 0.000 | 0.000 | 0.000 | 0.000 | 0.000 | 0.000 | 0.000 |
| 94.9 | B1u | -0.0001 0.0000 0.0990 | 0.000 | 0.000 | 0.048 | 0.000 | 0.000 | 0.000 | 0.016 |
| 96.5 | B3u | 0.0000 -0.2184 0.0000 | 0.000 | 0.226 | 0.000 | 0.000 | 0.000 | 0.000 | 0.075 |
| 99.8 | B2u | 0.3355 0.0000 0.0003 | 0.499 | 0.000 | 0.000 | 0.000 | 0.000 | 0.000 | 0.166 |
| 103.4 | B1u | 0.0000 0.0000 0.0093 | 0.000 | 0.000 | 0.000 | 0.000 | 0.000 | 0.000 | 0.000 |
| 107.3 | B2u | -0.7794 0.0000 -0.0007 | 2.328 | 0.000 | 0.000 | 0.000 | 0.002 | 0.000 | 0.776 |
| 109.3 | B1u | -0.0001 0.0000 0.1512 | 0.000 | 0.000 | 0.084 | 0.000 | 0.000 | 0.000 | 0.028 |
| 112.1 | B3u | 0.0000 -0.6064 0.0000 | 0.000 | 1.293 | 0.000 | 0.000 | 0.000 | 0.000 | 0.431 |
| 112.5 | B2u | -1.0548 0.0000 -0.0009 | 3.885 | 0.000 | 0.000 | 0.000 | 0.003 | 0.000 | 1.295 |
| 121.7 | B1u | 0.0002 0.0000 -0.2283 | 0.000 | 0.000 | 0.155 | 0.000 | 0.000 | 0.000 | 0.052 |
| 122.6 | B3u | 0.0000 0.8438 0.0000 | 0.000 | 2.094 | 0.000 | 0.000 | 0.000 | 0.000 | 0.698 |
| 127.3 | B2u | -0.2676 0.0000 -0.0002 | 0.195 | 0.000 | 0.000 | 0.000 | 0.000 | 0.000 | 0.065 |
| 129.7 | B1u | 0.0005 0.0000 -0.5652 | 0.000 | 0.000 | 0.838 | 0.000 | -0.001 | 0.000 | 0.279 |
| 131.7 | B2u | -0.4100 0.0000 -0.0004 | 0.428 | 0.000 | 0.000 | 0.000 | 0.000 | 0.000 | 0.143 |
| 135.8 | B1u | -0.0001 0.0000 0.1328 | 0.000 | 0.000 | 0.042 | 0.000 | 0.000 | 0.000 | 0.014 |
| 140.7 | B3u | 0.0000 0.8825 0.0000 | 0.000 | 1.738 | 0.000 | 0.000 | 0.000 | 0.000 | 0.579 |
| 145.8 | B2u | 0.1167 0.0000 0.0001 | 0.028 | 0.000 | 0.000 | 0.000 | 0.000 | 0.000 | 0.009 |
| 148.9 | B3u | 0.0000 -0.9618 0.0000 | 0.000 | 1.844 | 0.000 | 0.000 | 0.000 | 0.000 | 0.615 |
| 151.2 | B1u | 0.0006 0.0000 -0.6936 | 0.000 | 0.000 | 0.930 | 0.000 | -0.001 | 0.000 | 0.310 |
| 154.3 | B3u | 0.0000 0.6046 0.0000 | 0.000 | 0.678 | 0.000 | 0.000 | 0.000 | 0.000 | 0.226 |
| 155.2 | B1u | -0.0009 0.0000 1.0729 | 0.000 | 0.000 | 2.110 | 0.000 | -0.002 | 0.000 | 0.703 |
| 155.6 | B3u | 0.0000 -0.0631 0.0000 | 0.000 | 0.007 | 0.000 | 0.000 | 0.000 | 0.000 | 0.002 |
| 157.2 | B2u | 0.1463 0.0000 0.0001 | 0.038 | 0.000 | 0.000 | 0.000 | 0.000 | 0.000 | 0.013 |
| 163.8 | B2u | -0.0351 0.0000 0.0000 | 0.002 | 0.000 | 0.000 | 0.000 | 0.000 | 0.000 | 0.001 |
| 164.8 | B1u | 0.0001 0.0000 -0.1021 | 0.000 | 0.000 | 0.017 | 0.000 | 0.000 | 0.000 | 0.006 |
| 169.4 | B3u | 0.0000 -0.4429 0.0000 | 0.000 | 0.302 | 0.000 | 0.000 | 0.000 | 0.000 | 0.101 |
| 173.5 | B1u | -0.0008 0.0000 0.8804 | 0.000 | 0.000 | 1.138 | 0.000 | -0.001 | 0.000 | 0.379 |
| 185.8 | B2u | 0.0530 0.0000 0.0000 | 0.004 | 0.000 | 0.000 | 0.000 | 0.000 | 0.000 | 0.001 |

With ε∞, the static permittivity is:

```
27.647   0.000   0.012
 0.000  19.609   0.000
 0.012   0.000  13.751
```

Its principal values are 13.75, 19.61 and 27.65, with a mean of 20.34, of which the lattice gives 50%. It is the value at fixed cell shape, harmonic and at 0 K.

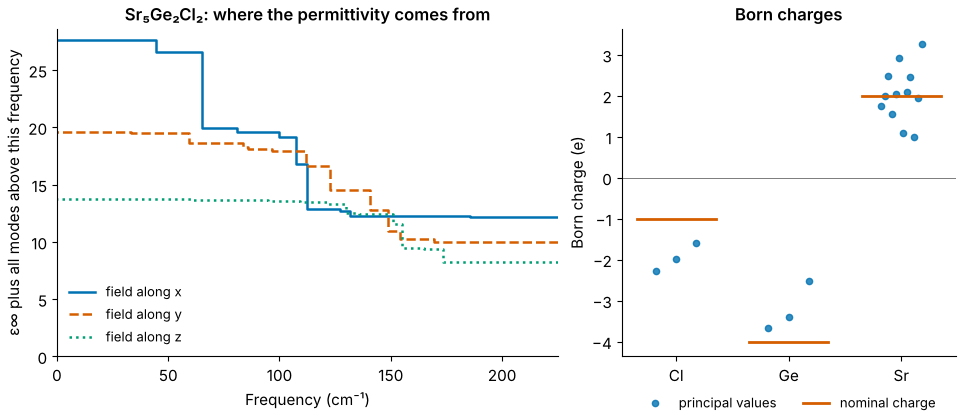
Left: the diagonal entries of the permittivity of polymorph S1 of Sr5Ge2Cl2, as ε∞ plus what each real polar mode adds, summed from the highest mode down, so that they reach the static values at zero frequency. Right: the three principal values of the Born charge of each site, by element.

## Longitudinal modes

A long longitudinal wave of polarisation carries its own field, which stiffens it. For a wave along the unit vector q, the dynamical matrix gains 4π(e²/4πε₀) (q·p)(q·p)′/(V q·ε∞·q) between any two polar modes. The table has the polar modes' frequencies in cm⁻¹, in order, without that field and for waves along each axis. A row needn't be one mode throughout, since the field mixes them.

| No field | q along x | q along y | q along z |
| --- | --- | --- | --- |
| 33.2 | 33.2 | 33.4 | 33.2 |
| 44.3 | 45.0 | 44.3 | 44.3 |
| 59.5 | 59.5 | 60.7 | 59.5 |
| 60.8 | 60.8 | 60.8 | 60.9 |
| 65.4 | 73.2 | 65.4 | 65.4 |
| 80.5 | 80.5 | 80.5 | 80.5 |
| 80.8 | 81.5 | 80.8 | 80.8 |
| 83.6 | 83.6 | 83.6 | 83.6 |
| 83.6 | 83.6 | 84.1 | 83.7 |
| 84.2 | 84.2 | 84.2 | 84.2 |
| 85.9 | 85.9 | 86.2 | 85.9 |
| 92.4 | 92.4 | 92.4 | 92.4 |
| 94.9 | 94.9 | 94.9 | 95.0 |
| 96.5 | 96.5 | 96.9 | 96.5 |
| 99.8 | 100.4 | 99.8 | 99.8 |
| 103.4 | 103.4 | 103.4 | 103.4 |
| 107.3 | 109.1 | 107.3 | 107.3 |
| 109.3 | 109.3 | 109.3 | 109.5 |
| 112.1 | 112.1 | 112.5 | 112.1 |
| 112.5 | 121.7 | 114.1 | 112.5 |
| 121.7 | 122.6 | 121.7 | 122.1 |
| 122.6 | 125.8 | 127.3 | 122.6 |
| 127.3 | 129.6 | 127.7 | 127.3 |
| 129.7 | 129.7 | 129.7 | 131.7 |
| 131.7 | 135.8 | 131.7 | 132.1 |
| 135.8 | 140.7 | 135.8 | 136.0 |
| 140.7 | 144.5 | 144.0 | 140.7 |
| 145.8 | 148.9 | 145.8 | 145.8 |
| 148.9 | 148.9 | 151.2 | 148.9 |
| 151.2 | 151.2 | 152.9 | 152.2 |
| 154.3 | 154.3 | 155.2 | 154.3 |
| 155.2 | 155.2 | 155.6 | 155.6 |
| 155.6 | 155.6 | 157.2 | 157.2 |
| 157.2 | 158.3 | 163.8 | 163.8 |
| 163.8 | 163.9 | 164.8 | 164.5 |
| 164.8 | 164.8 | 166.8 | 166.1 |
| 169.4 | 169.4 | 173.5 | 169.4 |
| 173.5 | 173.5 | 185.8 | 185.8 |
| 185.8 | 185.8 | 190.2 | 201.8 |

The Lyddane–Sachs–Teller relation checks the bookkeeping: the product of the squared frequencies with the field, over that without it, has to equal ε(0)/ε∞ along q. Along x the product is 2.263, and 27.647/12.217 = 2.263. Along y the product is 1.970, and 19.609/9.955 = 1.970. Along z the product is 1.662, and 13.751/8.275 = 1.662.

Over all directions the highest polar vibration reaches 202 cm⁻¹, against 186 without the field.

## Error bars

The mean of ε∞ is 10.15 ± 0.04. Worked out again, it changes by 0.038 with ε∞ raised by the program's estimate of its error.

The mean static permittivity is 20.3 ± 0.1. Worked out again, it changes by 0.02 with every frequency raised by 0.10%, as the tests moved the first frozen mode, with its noise added in quadrature; by 0.02 with the Born charges raised by the program's estimate of their error; by 0.04 with ε∞ raised by the program's estimate of its error. In quadrature those give 0.05.

The error bars are numerical, and rounded up. They leave out the functional's own error, which is usually the larger, and all effects of temperature.

```
Our DFT code, r²SCAN, ε∞ and the Born charges: 36 atoms (Pcca at rest), 4×3×2 k-points, 500 eV, 14 s on one NVIDIA H100 GPU
```

## Limits

The static value is harmonic, at 0 K and fixed cell shape, and leaves out any conduction by ions or electrons. The gap in r²SCAN is 0.43 eV. Such functionals usually make gaps too narrow, which makes ε∞ too high.
